# Band edges against the vacuum: Cs6KTlZn6Au4Cl24, polymorph F1

The nominal charges in Cs6KTlZn6Au4Cl24 are Cs +1, K +1, Tl +1, Zn +2, Au +1 and Cl -1.

## Set-up

The slabs are cut from polymorph F1, in its state F1-1, as DFT relaxed it. The slabs are those of the surface energies, with the same indices.

A crystal's levels have no zero of their own, so a slab ties them to the vacuum. A thin slab's own levels are moved by its faces and by confinement, so the crystal's edges are carried into it instead, by the potential at the cores of the atoms in its middle. The ionisation energy runs from the valence top to the vacuum, and the electron affinity from the conduction bottom. Both depend on the face, through its dipole.

## The crystal

In r²SCAN+rVV10 on a 3×3×2 mesh, VASP printed the potential at each atom's core, and the levels at the k-points of the two edges:

```
 average (electrostatic) potential at core
       1-151.6186       2-151.3899       3-151.3882       4-151.3719       5-151.5967
       6-152.6613       7-152.8959       8-151.6120       9-151.4829      10-151.4568
      11-151.8369      12-152.3679      13-151.4121      14-151.1931      15-151.2324
      16-151.9122      17-151.3106      18-151.7064      19-152.1653      20-152.6467
      21-152.1899      22-152.2982      23-152.1162      24-151.3843      25 -83.9391
      26 -72.2872      27 -71.6348      28 -71.8880      29 -72.0849      30 -72.0011
      31 -71.8542      32 -75.6691      33 -75.5998      34 -75.7618      35 -75.7388
      36 -75.8063      37 -75.7014      38 -96.7462      39 -96.9361      40 -97.1945
      41 -96.9683      42 -56.6171

 k-point     8 :       0.0000    0.3333    0.5000
  band No.  band energies     occupation 
    195       0.3912      2.00000
    196       0.4774      2.00000
    197       0.7021      2.00000
    198       4.2963      0.00000
    199       4.8126      0.00000
    200       5.0377      0.00000

 k-point     1 :       0.0000    0.0000    0.0000
  band No.  band energies     occupation 
    195       0.3911      2.00000
    196       0.4729      2.00000
    197       0.6799      2.00000
    198       4.2413      0.00000
    199       4.7989      0.00000
    200       5.0456      0.00000
```

The highest filled level is 0.702 eV and the lowest empty one 4.241, on the crystal's own zero. The band structure of this state, which has more k-points and is given with its DFT results, found its top 0.000 eV above the mesh's, so at 0.702 eV, and a gap of 3.539.

## The (1 0 −1) face

The slab has 84 atoms in 2 repeats of the crystal, and as cut is 13.7 Å thick. No thicker one was run in DFT.

This is VASP's electrostatic energy of an electron, averaged over planes, on the slab's own zero. Each pair is a height above the slab's middle in Å and the energy in eV.

```
−14.54 2.644; −14.04 2.644; −13.54 2.644; −13.04 2.644; −12.54 2.644; −12.04 2.645; −11.54 2.645; −11.04 2.645; −10.54 2.646; −10.04 2.647; −9.54 2.648; −9.04 2.647; −8.54 2.635; −8.04 2.555; −7.54 2.091; −7.04 0.501; −6.54 −1.291; −6.04 −1.712; −5.54 −3.476; −5.04 −5.038; −4.54 −5.285; −4.04 −4.100; −3.54 −3.369; −3.04 −3.494; −2.54 −4.321; −2.04 −5.278; −1.54 −3.544; −1.04 −3.092; −0.54 −3.018; −0.04 −1.634; 0.46 −2.149; 0.96 −2.649; 1.46 −3.678; 1.96 −4.119; 2.46 −4.222; 2.96 −3.770; 3.46 −3.176; 3.96 −2.712; 4.46 −4.366; 4.96 −5.262; 5.46 −2.592; 5.96 −2.288; 6.46 −1.466; 6.96 1.131; 7.46 2.649; 7.96 3.085; 8.46 3.166; 8.96 3.179; 9.46 3.182; 9.96 3.182; 10.46 3.181; 10.96 3.181; 11.46 3.181; 11.96 3.181; 12.46 3.181; 12.96 3.181; 13.46 3.181; 13.96 3.181; 14.46 3.181
```

The vacuum level, read 1.5 Å from the cell's edge, is 2.644 eV below the slab and 3.181 above it. It changes by 0.000 eV over the next 0.7 Å inward.

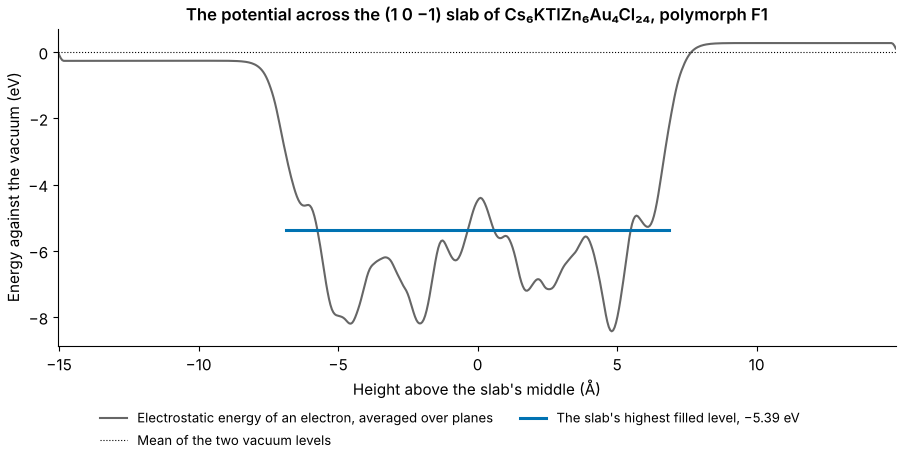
The potential across the (1 0 −1) slab in r²SCAN+rVV10, with the slab's own highest filled level. The step at the cell's edge is the dipole correction.

VASP printed the potential at each atom's core, and the levels at the k-points of the slab's highest filled one and its lowest empty one:

```
 average (electrostatic) potential at core
       1-155.0062       2-154.8099       3-154.7215       4-154.6069       5-156.4853
       6-155.0978       7-155.8427       8-156.4127       9-155.0760      10-155.8925
      11-156.4361      12-154.9880      13-155.7385      14-155.4870      15-154.8777
      16-155.0873      17-154.8865      18-155.2869      19-154.9093      20-155.8064
      21-155.1597      22-155.6515      23-155.6236      24-155.0286      25-154.6670
      26-154.5702      27-154.6404      28-154.8173      29-155.9707      30-155.3080
      31-155.7023      32-155.9338      33-154.3320      34-155.5366      35-156.1990
      36-154.7351      37-155.5625      38-155.1059      39-154.3515      40-154.6475
      41-154.7862      42-154.8278      43-154.1662      44-154.7623      45-154.7240
      46-154.2342      47-155.0741      48-154.5842      49 -87.4301      50 -87.0556
      51 -75.9628      52 -75.3078      53 -75.8974      54 -75.3648      55 -75.3280
      56 -75.3782      57 -75.4601      58 -74.9829      59 -75.5971      60 -75.3148
      61 -75.0151      62 -74.5909      63 -80.0346      64 -80.3934      65 -79.7411
      66 -79.1554      67 -79.3016      68 -79.0729      69 -79.1583      70 -79.2578
      71 -78.9640      72 -79.1581      73 -79.5017      74 -79.6449      75-100.4270
      76-101.5486      77-100.8653      78-100.2008      79-100.5877      80-100.0488
      81-100.2833      82 -99.8130      83 -60.2355      84 -60.0893

 k-point     2 :       0.5000    0.0000    0.0000
  band No.  band energies     occupation 
    392      -2.6583      2.00000
    393      -2.6067      2.00000
    394      -2.4741      2.00000
    395       0.1576      0.00000
    396       0.9912      0.00000
    397       1.2597      0.00000

 k-point     1 :       0.0000    0.0000    0.0000
  band No.  band energies     occupation 
    392      -2.6335      2.00000
    393      -2.6031      2.00000
    394      -2.5125      2.00000
    395       0.1332      0.00000
    396       0.9878      0.00000
    397       1.2191      0.00000
```

The potential at each atom's core, in eV, is compared with that at the same site of the crystal. The atoms marked as inner give the shift between the two zeros, and the others show how far the face's influence reaches.

| Atom | Height (Å) | In the slab | In the crystal | Shift | Inner |
| --- | --- | --- | --- | --- | --- |
| Cs 63 | −6.68 | −80.035 | −75.701 | −4.333 |  |
| Cl 1 | −6.65 | −155.006 | −151.311 | −3.696 |  |
| Cs 64 | −6.52 | −80.393 | −75.762 | −4.632 |  |
| Cl 2 | −6.22 | −154.810 | −151.193 | −3.617 |  |
| Cl 3 | −5.99 | −154.721 | −151.372 | −3.350 |  |
| Cl 4 | −5.42 | −154.607 | −151.483 | −3.124 |  |
| Cl 7 | −5.35 | −155.843 | −152.368 | −3.475 |  |
| Cl 5 | −5.33 | −156.485 | −152.647 | −3.839 |  |
| Cl 6 | −5.23 | −155.098 | −151.837 | −3.261 |  |
| Zn 51 | −5.15 | −75.963 | −72.085 | −3.878 |  |
| Cl 8 | −4.96 | −156.413 | −152.661 | −3.751 |  |
| Cs 65 | −4.83 | −79.741 | −75.806 | −3.935 |  |
| Au 75 | −4.67 | −100.427 | −97.195 | −3.233 |  |
| Cl 9 | −4.53 | −155.076 | −151.388 | −3.688 |  |
| Cl 10 | −4.46 | −155.893 | −152.165 | −3.727 |  |
| Cl 11 | −4.33 | −156.436 | −152.896 | −3.540 |  |
| Zn 52 | −4.27 | −75.308 | −71.635 | −3.673 |  |
| Zn 54 | −4.07 | −75.365 | −72.001 | −3.364 |  |
| Zn 53 | −4.06 | −75.897 | −72.287 | −3.610 |  |
| Zn 55 | −3.81 | −75.328 | −71.888 | −3.440 |  |
| Cl 12 | −3.73 | −154.988 | −151.232 | −3.756 |  |
| Au 76 | −3.44 | −101.549 | −96.936 | −4.612 |  |
| Cl 13 | −3.42 | −155.738 | −152.298 | −3.440 |  |
| Au 77 | −3.02 | −100.865 | −96.968 | −3.897 |  |
| Cl 14 | −2.94 | −155.487 | −152.116 | −3.371 |  |
| K 49 | −2.73 | −87.430 | −83.939 | −3.491 |  |
| Cl 15 | −2.66 | −154.878 | −151.384 | −3.493 |  |
| Zn 56 | −2.65 | −75.378 | −71.854 | −3.524 |  |
| Cl 16 | −2.46 | −155.087 | −151.412 | −3.675 | yes |
| Cl 17 | −2.12 | −154.887 | −151.457 | −3.430 | yes |
| Cl 18 | −1.98 | −155.287 | −151.612 | −3.675 | yes |
| Cs 66 | −1.95 | −79.155 | −75.600 | −3.556 | yes |
| Cl 19 | −1.90 | −154.909 | −151.390 | −3.519 | yes |
| Cl 20 | −1.89 | −155.806 | −151.706 | −4.100 | yes |
| Cl 21 | −1.87 | −155.160 | −151.597 | −3.563 | yes |
| Au 78 | −1.25 | −100.201 | −96.746 | −3.455 | yes |
| Cs 67 | −1.03 | −79.302 | −75.739 | −3.563 | yes |
| Cl 22 | −1.03 | −155.651 | −152.190 | −3.462 | yes |
| Tl 83 | −0.76 | −60.236 | −56.617 | −3.618 | yes |
| Cl 23 | −0.75 | −155.624 | −151.912 | −3.711 | yes |
| Cl 24 | −0.56 | −155.029 | −151.619 | −3.410 | yes |
| Cs 68 | −0.10 | −79.073 | −75.669 | −3.404 | yes |
| Cs 69 | 0.10 | −79.158 | −75.701 | −3.457 | yes |
| Cs 70 | 0.33 | −79.258 | −75.762 | −3.496 | yes |
| Cl 25 | 0.75 | −154.667 | −151.311 | −3.356 | yes |
| Cl 26 | 0.76 | −154.570 | −151.193 | −3.377 | yes |
| Cl 27 | 1.01 | −154.640 | −151.372 | −3.268 | yes |
| Zn 57 | 1.04 | −75.460 | −72.085 | −3.375 | yes |
| Cl 28 | 1.53 | −154.817 | −151.483 | −3.334 | yes |
| Cl 29 | 1.63 | −155.971 | −152.647 | −3.324 | yes |
| Cl 30 | 1.65 | −155.308 | −151.837 | −3.471 | yes |
| Cl 31 | 1.67 | −155.702 | −152.368 | −3.334 | yes |
| Cl 32 | 1.94 | −155.934 | −152.661 | −3.272 | yes |
| Cs 71 | 2.15 | −78.964 | −75.806 | −3.158 | yes |
| Au 79 | 2.26 | −100.588 | −97.195 | −3.393 | yes |
| Cl 33 | 2.45 | −154.332 | −151.388 | −2.944 | yes |
| Cl 34 | 2.48 | −155.537 | −152.165 | −3.371 | yes |
| Zn 58 | 2.71 | −74.983 | −71.635 | −3.348 |  |
| Cl 35 | 2.75 | −156.199 | −152.896 | −3.303 |  |
| Zn 60 | 2.91 | −75.315 | −72.001 | −3.314 |  |
| Zn 59 | 2.98 | −75.597 | −72.287 | −3.310 |  |
| Cl 36 | 3.19 | −154.735 | −151.232 | −3.503 |  |
| Zn 61 | 3.23 | −75.015 | −71.888 | −3.127 |  |
| Cl 37 | 3.46 | −155.562 | −152.298 | −3.264 |  |
| Au 80 | 3.55 | −100.049 | −96.936 | −3.113 |  |
| Cl 38 | 3.87 | −155.106 | −152.116 | −2.990 |  |
| Au 81 | 3.94 | −100.283 | −96.968 | −3.315 |  |
| Zn 62 | 4.33 | −74.591 | −71.854 | −2.737 |  |
| K 50 | 4.36 | −87.056 | −83.939 | −3.117 |  |
| Cl 39 | 4.49 | −154.351 | −151.384 | −2.967 |  |
| Cl 40 | 4.52 | −154.648 | −151.412 | −3.235 |  |
| Cl 43 | 4.82 | −154.166 | −151.390 | −2.776 |  |
| Cl 41 | 4.85 | −154.786 | −151.457 | −3.329 |  |
| Cs 72 | 4.87 | −79.158 | −75.600 | −3.558 |  |
| Cl 45 | 5.01 | −154.724 | −151.597 | −3.127 |  |
| Cl 42 | 5.06 | −154.828 | −151.612 | −3.216 |  |
| Cl 44 | 5.13 | −154.762 | −151.706 | −3.056 |  |
| Au 82 | 5.75 | −99.813 | −96.746 | −3.067 |  |
| Cs 73 | 5.85 | −79.502 | −75.739 | −3.763 |  |
| Tl 84 | 5.98 | −60.089 | −56.617 | −3.472 |  |
| Cl 46 | 6.02 | −154.234 | −152.190 | −2.044 |  |
| Cl 47 | 6.20 | −155.074 | −151.912 | −3.162 |  |
| Cl 48 | 6.57 | −154.584 | −151.619 | −2.966 |  |
| Cs 74 | 6.63 | −79.645 | −75.669 | −3.976 |  |

The 29 inner atoms' mean shift is −3.451 eV, with a scatter of 0.138 about a slope that, if it went on, would drop 0.62 eV from the middle to a side.

No band edges are taken from this face, since its two sides differ, and its middle holds a field of about 0.09 V/Å, in a slab 14 Å thick. Its own highest filled level lies 5.12 and 5.66 eV under the vacuum below and above.

## The (001) face

The slab has 42 atoms in 1 repeat of the crystal, and as cut is 13.6 Å thick. No thicker one was run in DFT.

This is VASP's electrostatic energy of an electron, averaged over planes, on the slab's own zero. Each pair is a height above the slab's middle in Å and the energy in eV.

```
−14.47 3.811; −13.97 3.811; −13.47 3.811; −12.97 3.812; −12.47 3.812; −11.97 3.812; −11.47 3.812; −10.97 3.812; −10.47 3.811; −9.97 3.811; −9.47 3.809; −8.97 3.807; −8.47 3.801; −7.97 3.780; −7.47 3.689; −6.97 3.234; −6.47 1.077; −5.97 −2.029; −5.47 −2.208; −4.97 −3.228; −4.47 −5.174; −3.97 −5.968; −3.47 −4.146; −2.97 −1.437; −2.47 0.272; −1.97 −2.357; −1.47 −4.756; −0.97 −4.751; −0.47 −2.736; 0.03 −2.419; 0.53 −5.043; 1.03 −6.315; 1.53 −3.441; 2.03 −1.540; 2.53 −2.092; 3.03 −5.904; 3.53 −7.816; 4.03 −5.409; 4.53 −5.697; 5.03 −5.946; 5.53 −2.044; 6.03 −2.906; 6.53 −5.534; 7.03 −2.603; 7.53 1.311; 8.03 2.442; 8.53 2.660; 9.03 2.702; 9.53 2.709; 10.03 2.710; 10.53 2.709; 11.03 2.708; 11.53 2.708; 12.03 2.707; 12.53 2.707; 13.03 2.707; 13.53 2.706; 14.03 2.706; 14.53 2.706
```

The vacuum level, read 1.5 Å from the cell's edge, is 3.811 eV below the slab and 2.706 above it. It changes by 0.001 eV over the next 0.7 Å inward.

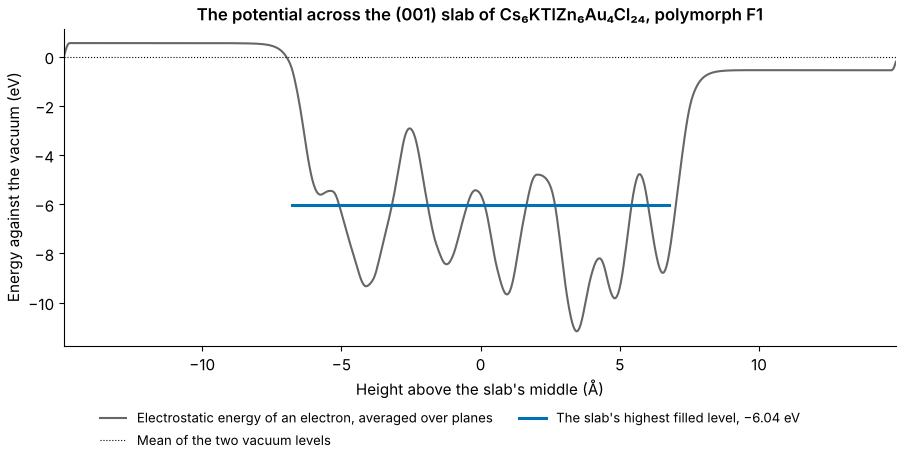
The potential across the (001) slab in r²SCAN+rVV10, with the slab's own highest filled level. The step at the cell's edge is the dipole correction.

VASP printed the potential at each atom's core, and the levels at the k-points of the slab's highest filled one and its lowest empty one:

```
 average (electrostatic) potential at core
       1-154.5093       2-154.1078       3-154.7009       4-154.4890       5-155.8967
       6-155.4733       7-154.8801       8-154.6334       9-155.8058      10-155.8124
      11-155.2648      12-155.3473      13-155.7591      14-155.6090      15-156.5977
      16-155.7509      17-156.1735      18-155.9508      19-157.2417      20-156.8352
      21-155.8092      22-156.3405      23-156.0597      24-156.9112      25 -88.0862
      26 -74.8235      27 -75.4771      28 -75.5177      29 -75.9150      30 -76.4220
      31 -76.6219      32 -79.5043      33 -79.3575      34 -79.4927      35 -79.6108
      36 -80.2605      37 -80.0457      38-100.0268      39-101.0818      40-101.6209
      41-101.1533      42 -61.6185

 k-point     4 :       0.5000    0.5000    0.0000
  band No.  band energies     occupation 
    195      -3.1083      2.00000
    196      -2.8990      2.00000
    197      -2.7776      2.00000
    198       0.0518      0.00000
    199       0.4367      0.00000
    200       0.6583      0.00000

 k-point     3 :       0.0000    0.5000    0.0000
  band No.  band energies     occupation 
    195      -3.0888      2.00000
    196      -2.8983      2.00000
    197      -2.7818      2.00000
    198      -0.0458      0.00000
    199       0.5207      0.00000
    200       0.7288      0.00000
```

The potential at each atom's core, in eV, is compared with that at the same site of the crystal. The atoms marked as inner give the shift between the two zeros, and the others show how far the face's influence reaches.

| Atom | Height (Å) | In the slab | In the crystal | Shift | Inner |
| --- | --- | --- | --- | --- | --- |
| Cl 1 | −6.17 | −154.509 | −151.912 | −2.597 |  |
| Cl 2 | −5.85 | −154.108 | −151.232 | −2.875 |  |
| Cs 32 | −5.38 | −79.504 | −75.739 | −3.766 |  |
| Au 38 | −5.11 | −100.027 | −96.968 | −3.058 |  |
| Cl 3 | −4.58 | −154.701 | −151.311 | −3.390 |  |
| Cs 33 | −4.35 | −79.358 | −75.701 | −3.656 |  |
| Cl 5 | −4.10 | −155.897 | −152.647 | −3.250 |  |
| Zn 26 | −3.96 | −74.823 | −71.635 | −3.189 |  |
| Cl 4 | −3.88 | −154.489 | −151.412 | −3.077 |  |
| Zn 27 | −3.54 | −75.477 | −72.085 | −3.392 |  |
| Cl 6 | −3.38 | −155.473 | −152.165 | −3.308 |  |
| Cl 7 | −3.03 | −154.880 | −151.390 | −3.490 |  |
| Cl 8 | −2.10 | −154.633 | −151.193 | −3.440 | yes |
| Cl 9 | −1.68 | −155.806 | −152.116 | −3.690 | yes |
| Zn 28 | −1.35 | −75.518 | −71.854 | −3.663 | yes |
| Cl 10 | −1.28 | −155.812 | −152.190 | −3.623 | yes |
| Cs 34 | −1.13 | −79.493 | −75.806 | −3.686 | yes |
| Cl 11 | −0.87 | −155.265 | −151.384 | −3.881 | yes |
| Zn 29 | 0.03 | −75.915 | −71.888 | −4.027 | yes |
| Cs 35 | 0.06 | −79.611 | −75.669 | −3.942 | yes |
| Cl 12 | 0.64 | −155.347 | −151.388 | −3.959 | yes |
| Cl 13 | 0.84 | −155.759 | −151.619 | −4.141 | yes |
| K 25 | 0.95 | −88.086 | −83.939 | −4.147 | yes |
| Cl 14 | 1.28 | −155.609 | −151.372 | −4.237 | yes |
| Cl 15 | 1.31 | −156.598 | −152.298 | −4.299 | yes |
| Cl 16 | 2.00 | −155.751 | −151.457 | −4.294 | yes |
| Zn 30 | 2.79 | −76.422 | −72.001 | −4.421 |  |
| Au 39 | 2.96 | −101.082 | −96.746 | −4.336 |  |
| Cl 17 | 3.25 | −156.173 | −151.483 | −4.691 |  |
| Cl 18 | 3.41 | −155.951 | −151.612 | −4.339 |  |
| Cs 36 | 3.51 | −80.260 | −75.762 | −4.499 |  |
| Cl 19 | 3.80 | −157.242 | −152.896 | −4.346 |  |
| Cs 37 | 4.25 | −80.046 | −75.600 | −4.446 |  |
| Zn 31 | 4.75 | −76.622 | −72.287 | −4.335 |  |
| Cl 20 | 4.82 | −156.835 | −152.368 | −4.467 |  |
| Au 40 | 4.96 | −101.621 | −97.195 | −4.426 |  |
| Cl 21 | 5.02 | −155.809 | −151.597 | −4.213 |  |
| Tl 42 | 6.21 | −61.618 | −56.617 | −5.001 |  |
| Cl 22 | 6.30 | −156.340 | −151.837 | −4.504 |  |
| Cl 23 | 6.51 | −156.060 | −151.706 | −4.353 |  |
| Au 41 | 6.72 | −101.153 | −96.936 | −4.217 |  |
| Cl 24 | 6.89 | −156.911 | −152.661 | −4.250 |  |

The 14 inner atoms' mean shift is −3.931 eV, with a scatter of 0.067 about a slope that, if it went on, would drop 1.39 eV from the middle to a side.

No band edges are taken from this face, since its two sides differ, and its middle holds a field of about 0.2 V/Å, in a slab 14 Å thick. Its own highest filled level lies 6.59 and 5.48 eV under the vacuum below and above.

## The (111) face

The slab has 84 atoms in 2 repeats of the crystal, and as cut is 13.3 Å thick. No thicker one was run in DFT.

This is VASP's electrostatic energy of an electron, averaged over planes, on the slab's own zero. Each pair is a height above the slab's middle in Å and the energy in eV.

```
−14.34 2.620; −13.84 2.620; −13.34 2.620; −12.84 2.620; −12.34 2.621; −11.84 2.621; −11.34 2.621; −10.84 2.621; −10.34 2.622; −9.84 2.622; −9.34 2.622; −8.84 2.619; −8.34 2.601; −7.84 2.502; −7.34 1.956; −6.84 −0.013; −6.34 −2.626; −5.84 −4.890; −5.34 −5.468; −4.84 −4.132; −4.34 −3.366; −3.84 −2.352; −3.34 −3.325; −2.84 −4.416; −2.34 −5.959; −1.84 −5.191; −1.34 −3.370; −0.84 −1.769; −0.34 −3.212; 0.16 −3.795; 0.66 −4.664; 1.16 −5.622; 1.66 −4.151; 2.16 −3.084; 2.66 −1.635; 3.16 −1.610; 3.66 −2.767; 4.16 −5.246; 4.66 −5.586; 5.16 −3.779; 5.66 −1.921; 6.16 −1.335; 6.66 0.423; 7.16 2.837; 7.66 3.383; 8.16 3.490; 8.66 3.510; 9.16 3.514; 9.66 3.514; 10.16 3.514; 10.66 3.514; 11.16 3.514; 11.66 3.514; 12.16 3.514; 12.66 3.514; 13.16 3.514; 13.66 3.514; 14.16 3.514
```

The vacuum level, read 1.5 Å from the cell's edge, is 2.620 eV below the slab and 3.514 above it. It changes by 0.001 eV over the next 0.7 Å inward.

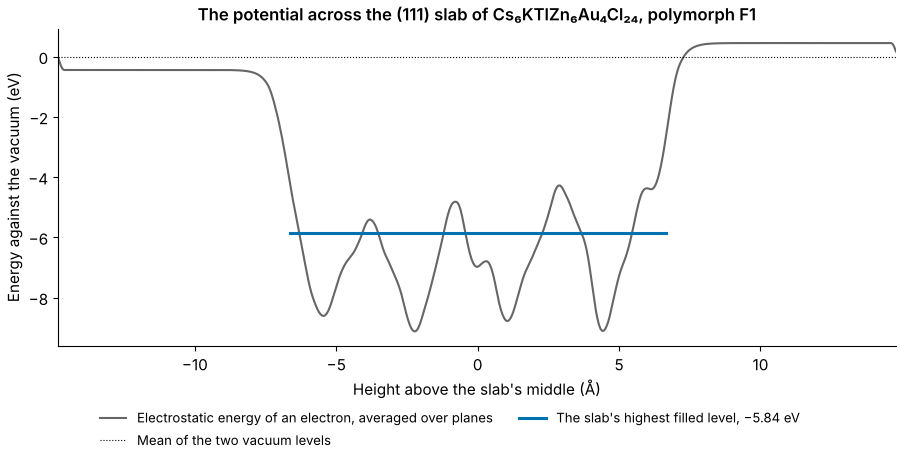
The potential across the (111) slab in r²SCAN+rVV10, with the slab's own highest filled level. The step at the cell's edge is the dipole correction.

VASP printed the potential at each atom's core, and the levels at the k-points of the slab's highest filled one and its lowest empty one:

```
 average (electrostatic) potential at core
       1-156.5484       2-155.6156       3-156.4749       4-154.9547       5-155.7699
       6-155.7400       7-156.7161       8-155.9787       9-155.3338      10-156.3711
      11-156.1475      12-155.7033      13-155.3943      14-156.2717      15-155.4374
      16-156.5853      17-155.5280      18-156.4857      19-155.2342      20-155.3332
      21-155.4478      22-155.4764      23-155.3342      24-156.4256      25-155.8672
      26-155.4613      27-154.9363      28-155.8655      29-155.0957      30-155.5085
      31-156.0041      32-155.2093      33-155.0102      34-155.7688      35-155.5643
      36-155.0803      37-154.7489      38-155.5325      39-155.1862      40-155.0046
      41-154.7968      42-154.4991      43-154.4018      44-155.1181      45-154.3180
      46-154.7228      47-154.5851      48-154.8522      49 -87.8900      50 -88.0410
      51 -75.9208      52 -76.2815      53 -76.1246      54 -76.2630      55 -75.6837
      56 -75.7349      57 -75.6889      58 -75.5506      59 -75.0996      60 -75.3865
      61 -74.9503      62 -75.5899      63 -80.7263      64 -80.1511      65 -80.1347
      66 -80.0319      67 -79.5585      68 -79.6793      69 -79.4198      70 -79.1476
      71 -79.6099      72 -79.3534      73 -79.2768      74 -79.3324      75-101.1156
      76-101.0328      77-100.9585      78-100.6616      79-100.6186      80-100.7206
      81-100.7027      82 -99.9177      83 -60.5377      84 -60.3091

 k-point     1 :       0.0000    0.0000    0.0000
  band No.  band energies     occupation 
    392      -2.8362      2.00000
    393      -2.7873      2.00000
    394      -2.7778      2.00000
    395       0.5025      0.00000
    396       0.8157      0.00000
    397       1.0675      0.00000
```

The potential at each atom's core, in eV, is compared with that at the same site of the crystal. The atoms marked as inner give the shift between the two zeros, and the others show how far the face's influence reaches.

| Atom | Height (Å) | In the slab | In the crystal | Shift | Inner |
| --- | --- | --- | --- | --- | --- |
| Cl 3 | −6.77 | −156.475 | −151.311 | −5.164 |  |
| Cl 1 | −6.36 | −156.548 | −152.647 | −3.902 |  |
| Cl 2 | −6.20 | −155.616 | −151.837 | −3.779 |  |
| Cs 63 | −6.20 | −80.726 | −75.762 | −4.965 |  |
| Cl 5 | −5.78 | −155.770 | −151.372 | −4.398 |  |
| Au 76 | −5.73 | −101.033 | −96.968 | −4.064 |  |
| Cl 4 | −5.54 | −154.955 | −152.190 | −2.765 |  |
| Au 77 | −5.50 | −100.959 | −97.195 | −3.764 |  |
| Au 75 | −5.49 | −101.116 | −96.936 | −4.180 |  |
| Zn 51 | −5.47 | −75.921 | −72.085 | −3.836 |  |
| Cs 64 | −5.15 | −80.151 | −75.600 | −4.551 |  |
| Cl 6 | −5.14 | −155.740 | −151.912 | −3.828 |  |
| Cl 7 | −4.88 | −156.716 | −152.896 | −3.820 |  |
| Cs 65 | −4.75 | −80.135 | −75.806 | −4.328 |  |
| Cl 9 | −4.45 | −155.334 | −151.619 | −3.715 |  |
| Cl 10 | −4.25 | −156.371 | −152.298 | −4.073 |  |
| Cl 8 | −4.15 | −155.979 | −151.706 | −4.272 |  |
| Zn 52 | −4.08 | −76.281 | −71.888 | −4.393 |  |
| Cs 66 | −3.44 | −80.032 | −75.701 | −4.330 |  |
| Cl 12 | −3.35 | −155.703 | −151.384 | −4.319 |  |
| Cl 11 | −3.32 | −156.148 | −152.165 | −3.982 |  |
| Au 78 | −3.24 | −100.662 | −96.746 | −3.915 |  |
| Cl 13 | −2.93 | −155.394 | −151.232 | −4.162 |  |
| Zn 53 | −2.63 | −76.125 | −72.287 | −3.837 |  |
| Cl 14 | −2.54 | −156.272 | −152.368 | −3.904 |  |
| Cl 15 | −2.50 | −155.437 | −151.390 | −4.047 |  |
| Cs 67 | −2.23 | −79.558 | −75.669 | −3.889 | yes |
| Cl 16 | −2.21 | −156.585 | −151.483 | −5.102 | yes |
| Zn 54 | −2.17 | −76.263 | −72.001 | −4.262 | yes |
| Cl 17 | −2.06 | −155.528 | −151.597 | −3.931 | yes |
| Cl 18 | −2.00 | −156.486 | −152.661 | −3.824 | yes |
| Cs 68 | −1.94 | −79.679 | −75.739 | −3.941 | yes |
| Zn 55 | −1.89 | −75.684 | −71.635 | −4.049 | yes |
| Cl 19 | −1.58 | −155.234 | −151.193 | −4.041 | yes |
| Cl 20 | −1.30 | −155.333 | −151.388 | −3.945 | yes |
| Cl 21 | −1.26 | −155.448 | −151.612 | −3.836 | yes |
| Tl 83 | −0.96 | −60.538 | −56.617 | −3.921 | yes |
| Zn 56 | −0.77 | −75.735 | −71.854 | −3.881 | yes |
| Cl 22 | −0.46 | −155.476 | −151.457 | −4.020 | yes |
| K 49 | −0.39 | −87.890 | −83.939 | −3.951 | yes |
| Cl 23 | −0.03 | −155.334 | −151.412 | −3.922 | yes |
| Cl 24 | 0.00 | −156.426 | −152.647 | −3.779 | yes |
| Cl 25 | 0.00 | −155.867 | −152.116 | −3.751 | yes |
| Au 79 | 0.20 | −100.619 | −96.936 | −3.683 | yes |
| Cs 69 | 0.60 | −79.420 | −75.762 | −3.658 | yes |
| Au 80 | 0.71 | −100.721 | −96.968 | −3.752 | yes |
| Cl 26 | 0.77 | −155.461 | −151.837 | −3.624 | yes |
| Cl 27 | 0.94 | −154.936 | −151.311 | −3.626 | yes |
| Cl 28 | 0.98 | −155.865 | −152.190 | −3.676 | yes |
| Cl 29 | 1.04 | −155.096 | −151.372 | −3.724 | yes |
| Zn 57 | 1.25 | −75.689 | −72.085 | −3.604 | yes |
| Au 81 | 1.31 | −100.703 | −97.195 | −3.508 | yes |
| Cl 30 | 1.54 | −155.508 | −151.912 | −3.596 | yes |
| Cl 31 | 1.80 | −156.004 | −152.896 | −3.108 | yes |
| Cs 70 | 1.80 | −79.148 | −75.600 | −3.548 | yes |
| Zn 58 | 1.83 | −75.551 | −71.888 | −3.663 | yes |
| Cs 71 | 1.83 | −79.610 | −75.806 | −3.804 | yes |
| Cl 32 | 2.30 | −155.209 | −151.706 | −3.503 | yes |
| Cl 33 | 2.36 | −155.010 | −151.619 | −3.392 | yes |
| Cl 34 | 2.62 | −155.769 | −152.298 | −3.471 |  |
| Cs 72 | 3.27 | −79.353 | −75.701 | −3.652 |  |
| Cl 36 | 3.36 | −155.080 | −151.384 | −3.696 |  |
| Cl 35 | 3.36 | −155.564 | −152.165 | −3.399 |  |
| Au 82 | 3.45 | −99.918 | −96.746 | −3.171 |  |
| Cl 37 | 3.90 | −154.749 | −151.232 | −3.516 |  |
| Cl 38 | 4.17 | −155.532 | −152.368 | −3.165 |  |
| Zn 59 | 4.17 | −75.100 | −72.287 | −2.812 |  |
| Cl 39 | 4.41 | −155.186 | −151.390 | −3.796 |  |
| Cl 40 | 4.42 | −155.005 | −151.483 | −3.522 |  |
| Cl 42 | 4.44 | −154.499 | −152.661 | −1.838 |  |
| Zn 60 | 4.53 | −75.386 | −72.001 | −3.385 |  |
| Cl 41 | 4.57 | −154.797 | −151.597 | −3.200 |  |
| Cs 74 | 4.72 | −79.332 | −75.739 | −3.594 |  |
| Cs 73 | 4.74 | −79.277 | −75.669 | −3.608 |  |
| Zn 61 | 4.79 | −74.950 | −71.635 | −3.316 |  |
| Cl 43 | 5.12 | −154.402 | −151.193 | −3.209 |  |
| Cl 44 | 5.35 | −155.118 | −151.388 | −3.730 |  |
| Cl 45 | 5.44 | −154.318 | −151.612 | −2.706 |  |
| Zn 62 | 5.49 | −75.590 | −71.854 | −3.736 |  |
| Tl 84 | 5.91 | −60.309 | −56.617 | −3.692 |  |
| K 50 | 5.96 | −88.041 | −83.939 | −4.102 |  |
| Cl 46 | 6.25 | −154.723 | −151.457 | −3.266 |  |
| Cl 47 | 6.43 | −154.585 | −151.412 | −3.173 |  |
| Cl 48 | 6.44 | −154.852 | −152.116 | −2.736 |  |

The 33 inner atoms' mean shift is −3.803 eV, with a scatter of 0.216 about a slope that, if it went on, would drop 1.04 eV from the middle to a side.

No band edges are taken from this face, since its two sides differ, and its middle holds a field of about 0.2 V/Å, in a slab 13 Å thick. Its own highest filled level lies 5.40 and 6.29 eV under the vacuum below and above.

## Limits

The faces are clean and in vacuum. Water, adsorbates or another termination add dipoles, which would move these levels. Spin–orbit coupling is left out, and would move an edge that lies on a heavy element. (1 0 −1) gives no band edges, since its two sides differ, and its middle holds a field of about 0.09 V/Å, in a slab 14 Å thick. (001) gives no band edges, since its two sides differ, and its middle holds a field of about 0.2 V/Å, in a slab 14 Å thick. (111) gives no band edges, since its two sides differ, and its middle holds a field of about 0.2 V/Å, in a slab 13 Å thick.
